# Infrared spectrum and reflectivity: TlPd2Cl5, polymorph S1

The nominal charges in TlPd2Cl5 are Tl +1, Pd +2 and Cl -1.

The state of this polymorph that was run is S3.

## The lines

A vibration absorbs infrared light if it moves charge. Its dipole p is the sum over the atoms of the Born charge times the mass-weighted eigenvector over the root of the mass. The modes are from r²SCAN+rVV10 and the Born charges from r²SCAN, both in our DFT code. A line's strength, averaged over directions, is 974.88 |p|² in km/mol of cells, with p in e/√amu. For the strongest, at 330 cm⁻¹ (Au), that is 974.88 × 0.25913 = 252.6 km/mol, or 126.3 for each of the cell's 2 formula units.

| cm⁻¹ | µm | Symmetry | Strength (km/mol per formula unit) | Share of all (%) | Share along x, y, z (%) | Kinetic energy and motion |
| --- | --- | --- | --- | --- | --- | --- |
| 30.6 | 327.0 | Au | 17.5 | 3.6 | 87 6 6 | Tl 65%, Pd 21% |
| 38.7 | 258.7 | Au | 19.4 | 4.0 | 6 88 6 | Tl 63%, Pd 22%, Cl 15% |
| 55.0 | 181.9 | Au | 37.1 | 7.6 | 5 9 86 | Tl 65%, Pd 21% |
| 81.4 | 122.8 | Au | 16.1 | 3.3 | 36 44 21 | Cl 83%, Pd 16% |
| 92.8 | 107.8 | Au | 9.60 | 2.0 | 36 61 3 | Cl 71%, Pd 29% |
| 99.7 | 100.3 | Au | 15.2 | 3.1 | 2 53 45 | Cl 95% |
| 117.5 | 85.1 | Au | 10.1 | 2.1 | 73 19 9 | Cl 70%, Pd 30% |
| 123.9 | 80.7 | Au | 8.62 | 1.8 | 69 6 24 | Pd 72%, Cl 27% |
| 132.7 | 75.4 | Au | 3.67 | 0.7 | 29 67 5 | Cl 64%, Pd 36% |
| 152.1 | 65.8 | Au | 1.37 | 0.3 | 58 7 35 | Pd 61%, Cl 39% |
| 164.2 | 60.9 | Au | 8.11 | 1.7 | 34 19 47 | Cl 89% |
| 171.8 | 58.2 | Au | 10.1 | 2.1 | 44 24 32 | Cl 89% |
| 198.0 | 50.5 | Au | 5.85 | 1.2 | 63 5 31 | Cl 95% |
| 259.3 | 38.6 | Au | 19.4 | 4.0 | 78 14 8 | Cl 98%; stretches Pd–Cl |
| 267.9 | 37.3 | Au | 10.4 | 2.1 | 40 7 53 | Cl 97%; stretches Pd–Cl |
| 285.5 | 35.0 | Au | 13.1 | 2.7 | 9 19 73 | Cl 82%, Pd 18%; stretches Pd–Cl |
| 297.6 | 33.6 | Au | 28.7 | 5.8 | 4 10 86 | Cl 97%; stretches Pd–Cl |
| 310.6 | 32.2 | Au | 36.6 | 7.5 | 63 8 29 | Cl 70%, Pd 30%; stretches Pd–Cl |
| 323.4 | 30.9 | Au | 33.7 | 6.9 | 36 64 0 | Cl 73%, Pd 27%; stretches Pd–Cl |
| 329.6 | 30.3 | Au | 126 | 25.7 | 51 29 20 | Cl 62%, Pd 38%; stretches Pd–Cl |
| 336.9 | 29.7 | Au | 59.7 | 12.2 | 1 0 98 | Cl 66%, Pd 34%; stretches Pd–Cl |

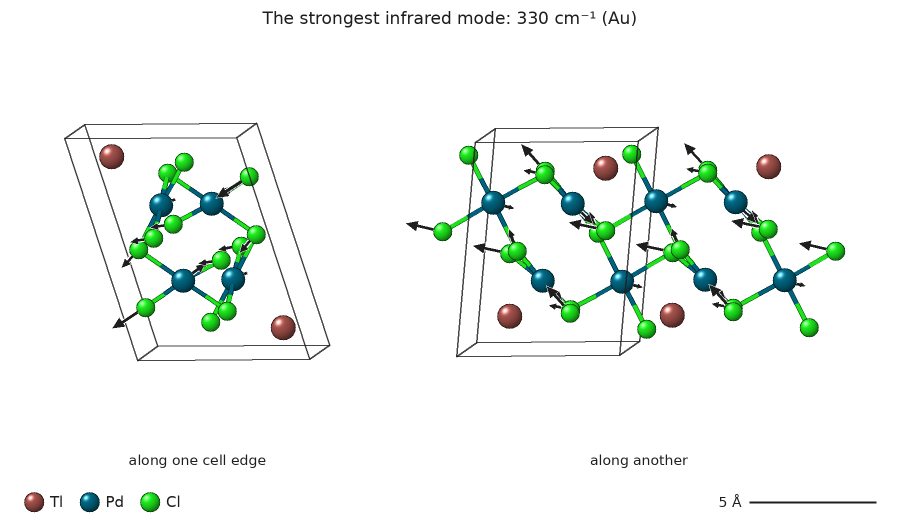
The strongest infrared mode of polymorph S1 of TlPd2Cl5, at 330 cm⁻¹ (Au). Its kinetic energy and motion: Cl 62%, Pd 38%; stretches Pd–Cl. The arrows give the atoms' displacements, much enlarged and seen along two edges of the cell. Those under 15% of the largest are left out.

## The spectrum

A line's oscillator tensor is S(αβ) = 4π(e²/4πε₀) p(α) p(β)/V, with e²/4πε₀ = 14.400 eV Å and V = 380.48 Å³, times 521.47² to put it in cm⁻². With ε∞, from the permittivity's run, in the last row:

| cm⁻¹ | S xx | yy | zz | yz | xz | xy |
| --- | --- | --- | --- | --- | --- | --- |
| 30.6 | 4041 | 300 | 292 | 296 | 1086 | 1101 |
| 38.7 | 311 | 4513 | 323 | -1208 | 317 | -1185 |
| 55.0 | 523 | 867 | 8445 | 2706 | -2102 | -673 |
| 81.4 | 1517 | 1876 | 876 | 1282 | -1153 | -1687 |
| 92.8 | 920 | 1556 | 71 | -333 | -256 | 1197 |
| 99.7 | 90 | 2123 | 1829 | -1971 | 406 | -437 |
| 117.5 | 1951 | 499 | 234 | 342 | -676 | -987 |
| 123.9 | 1588 | 140 | 559 | -280 | -942 | 472 |
| 132.7 | 278 | 651 | 46 | 173 | 113 | 425 |
| 152.1 | 212 | 25 | 125 | -56 | -163 | 73 |
| 164.2 | 733 | 414 | 1003 | -644 | 858 | -551 |
| 171.8 | 1186 | 639 | 849 | 737 | -1003 | -871 |
| 198.0 | 985 | 84 | 484 | -202 | -691 | 288 |
| 259.3 | 4022 | 737 | 386 | 534 | 1246 | 1722 |
| 267.9 | 1113 | 185 | 1456 | 519 | 1273 | 454 |
| 285.5 | 305 | 645 | 2530 | -1278 | -878 | 443 |
| 297.6 | 320 | 750 | 6535 | 2213 | 1446 | 490 |
| 310.6 | 6133 | 779 | 2796 | 1476 | -4141 | -2186 |
| 323.4 | 3236 | 5704 | 2 | 107 | -81 | -4297 |
| 329.6 | 17220 | 9741 | 6551 | 7989 | 10621 | 12951 |
| 336.9 | 208 | 71 | 15571 | 1048 | 1802 | 121 |
| ε∞ | 6.380 | 4.611 | 5.618 | 0.302 | 0.419 | 0.132 |

Each line is a damped oscillator, which adds S/(ω₀² − ω² − iγω) to ε∞. A harmonic calculation gives no γ, so for drawing and tabulating the curves it is set to 3 cm⁻¹ plus 2% of ω₀, which is a setting and not a result. The peaks' heights rest on that, and their areas don't. With the complex index N = √ε, the reflectivity at normal incidence is |(N − 1)/(N + 1)|² and the absorption coefficient is 4πω Im N, with ω in cm⁻¹. Where a line is strong enough for its longitudinal frequency to lie well above it compared with the damping, the real part of the permittivity along its polarisation is negative over much of the range between the two, so light of that polarisation is strongly reflected there (a reststrahlen band), with a peak reflectivity that depends on the assumed damping. The permittivity has off-diagonal entries, which mix the polarisations, so these curves from its diagonal are approximate.

| cm⁻¹ | ε xx (real, imaginary) | ε yy (real, imaginary) | ε zz (real, imaginary) | Reflectivity along x, y, z (%) | Mean absorption (cm⁻¹) |
| --- | --- | --- | --- | --- | --- |
| 4 | 12.21, 0.07 | 9.26, 0.04 | 9.79, 0.02 | 30.8 25.5 26.6 | 0.349 |
| 8 | 12.46, 0.16 | 9.39, 0.08 | 9.86, 0.05 | 31.2 25.8 26.7 | 1.50 |
| 12 | 12.94, 0.29 | 9.63, 0.14 | 9.99, 0.08 | 31.9 26.3 27.0 | 3.87 |
| 16 | 13.79, 0.53 | 10.01, 0.23 | 10.19, 0.13 | 33.2 27.0 27.4 | 8.50 |
| 20 | 15.35, 1.04 | 10.62, 0.38 | 10.51, 0.20 | 35.3 28.1 27.9 | 18.5 |
| 24 | 18.65, 2.62 | 11.66, 0.70 | 11.03, 0.37 | 39.2 30.0 28.9 | 46.2 |
| 28 | 26.62, 12.45 | 13.65, 1.88 | 12.03, 1.16 | 48.3 33.2 30.7 | 187 |
| 32 | -8.51, 22.16 | 13.88, 3.99 | 10.13, 2.04 | 63.5 34.5 27.8 | 652 |
| 36 | -1.01, 4.34 | 20.99, 10.93 | 11.77, 1.45 | 35.0 44.6 30.3 | 456 |
| 40 | 1.16, 2.71 | -8.09, 20.27 | 10.97, 2.22 | 15.9 62.7 29.4 | 862 |
| 44 | 3.52, 0.96 | -2.64, 3.58 | 13.21, 1.56 | 10.2 48.2 32.5 | 433 |
| 48 | 5.06, 0.67 | 1.50, 1.57 | 16.95, 3.14 | 15.0 7.8 37.6 | 223 |
| 52 | 6.34, 1.08 | 4.06, 1.93 | 24.55, 12.40 | 19.0 14.1 47.3 | 413 |
| 56 | 4.87, 2.07 | 1.73, 3.45 | -8.34, 29.52 | 16.5 18.5 65.2 | 1386 |
| 60 | 5.47, 0.53 | 2.71, 0.87 | -5.87, 5.33 | 16.2 7.2 63.0 | 755 |
| 64 | 6.17, 0.32 | 3.82, 0.49 | -0.80, 1.89 | 18.2 10.7 31.6 | 370 |
| 68 | 6.72, 0.29 | 4.63, 0.42 | 1.67, 1.00 | 19.7 13.5 4.6 | 150 |
| 72 | 7.28, 0.38 | 5.42, 0.52 | 3.17, 0.71 | 21.1 16.1 8.5 | 114 |
| 76 | 8.07, 0.77 | 6.49, 1.01 | 4.37, 0.77 | 23.1 19.4 12.9 | 164 |
| 80 | 8.64, 3.14 | 7.31, 3.96 | 5.21, 2.04 | 26.1 25.0 17.3 | 560 |
| 84 | 5.18, 2.00 | 3.20, 2.61 | 3.58, 1.32 | 17.2 14.5 11.2 | 512 |
| 88 | 6.39, 0.95 | 4.98, 1.51 | 4.54, 0.60 | 19.1 15.8 13.3 | 245 |
| 92 | 6.71, 2.16 | 5.57, 3.86 | 5.36, 0.73 | 21.1 22.0 16.0 | 519 |
| 96 | 5.56, 0.99 | 4.05, 2.78 | 6.21, 1.40 | 16.8 16.6 19.0 | 461 |
| 100 | 6.13, 0.58 | 2.33, 4.66 | 4.26, 3.75 | 18.2 23.1 19.9 | 904 |
| 104 | 6.60, 0.37 | 1.64, 1.33 | 3.44, 1.04 | 19.4 6.4 10.1 | 363 |
| 108 | 7.14, 0.42 | 2.70, 0.57 | 4.23, 0.44 | 20.8 6.4 12.1 | 162 |
| 112 | 7.85, 0.81 | 3.38, 0.45 | 4.75, 0.33 | 22.6 9.0 13.8 | 161 |
| 116 | 8.31, 2.70 | 3.80, 0.83 | 5.13, 0.52 | 25.0 11.0 15.1 | 384 |
| 120 | 5.94, 2.52 | 3.39, 0.66 | 5.12, 0.59 | 19.9 9.3 15.2 | 410 |
| 124 | 5.27, 2.87 | 3.66, 0.50 | 4.91, 0.97 | 19.2 10.1 14.8 | 496 |
| 128 | 4.83, 1.05 | 3.94, 0.42 | 4.77, 0.37 | 14.7 11.0 13.9 | 229 |
| 132 | 5.38, 0.74 | 3.96, 0.94 | 5.03, 0.23 | 16.1 11.7 14.7 | 246 |
| 136 | 5.51, 0.39 | 3.49, 0.45 | 5.18, 0.15 | 16.3 9.4 15.2 | 134 |
| 140 | 5.84, 0.22 | 3.75, 0.19 | 5.35, 0.11 | 17.2 10.2 15.7 | 69.6 |
| 144 | 6.11, 0.18 | 3.95, 0.12 | 5.51, 0.11 | 18.0 10.9 16.2 | 55.3 |
| 148 | 6.34, 0.22 | 4.10, 0.11 | 5.66, 0.15 | 18.6 11.5 16.7 | 63.1 |
| 152 | 6.41, 0.38 | 4.22, 0.12 | 5.74, 0.26 | 18.9 11.9 16.9 | 101 |
| 156 | 6.50, 0.28 | 4.34, 0.13 | 5.86, 0.25 | 19.1 12.4 17.3 | 90.1 |
| 160 | 6.79, 0.42 | 4.50, 0.23 | 6.13, 0.46 | 19.9 13.0 18.1 | 152 |
| 164 | 6.68, 0.93 | 4.45, 0.52 | 5.86, 1.13 | 19.8 12.9 17.8 | 367 |
| 168 | 6.53, 0.79 | 4.37, 0.44 | 5.50, 0.75 | 19.4 12.6 16.4 | 296 |
| 172 | 6.10, 1.22 | 4.14, 0.66 | 5.26, 0.94 | 18.5 12.0 15.9 | 441 |
| 176 | 5.80, 0.50 | 3.99, 0.27 | 5.09, 0.39 | 17.2 11.1 15.0 | 188 |
| 180 | 6.06, 0.23 | 4.13, 0.12 | 5.31, 0.18 | 17.9 11.6 15.6 | 87.2 |
| 184 | 6.27, 0.16 | 4.24, 0.07 | 5.47, 0.12 | 18.4 12.0 16.1 | 59.5 |
| 188 | 6.45, 0.16 | 4.32, 0.06 | 5.60, 0.11 | 18.9 12.3 16.5 | 55.3 |
| 192 | 6.63, 0.25 | 4.38, 0.06 | 5.73, 0.15 | 19.4 12.5 16.9 | 75.2 |
| 196 | 6.70, 0.60 | 4.43, 0.08 | 5.79, 0.32 | 19.7 12.7 17.1 | 166 |
| 200 | 6.15, 0.59 | 4.42, 0.08 | 5.55, 0.31 | 18.2 12.6 16.4 | 170 |
| 204 | 6.21, 0.23 | 4.46, 0.04 | 5.61, 0.13 | 18.3 12.8 16.5 | 72.4 |
| 208 | 6.36, 0.13 | 4.50, 0.03 | 5.70, 0.08 | 18.7 12.9 16.8 | 44.0 |
| 212 | 6.47, 0.09 | 4.54, 0.03 | 5.78, 0.06 | 19.0 13.1 17.0 | 34.5 |
| 216 | 6.56, 0.08 | 4.58, 0.03 | 5.84, 0.06 | 19.2 13.2 17.2 | 31.0 |
| 220 | 6.64, 0.07 | 4.61, 0.03 | 5.90, 0.06 | 19.4 13.3 17.4 | 30.0 |
| 224 | 6.72, 0.08 | 4.65, 0.03 | 5.96, 0.06 | 19.6 13.4 17.5 | 30.8 |
| 228 | 6.80, 0.08 | 4.68, 0.03 | 6.02, 0.06 | 19.9 13.5 17.7 | 32.9 |
| 232 | 6.88, 0.09 | 4.72, 0.03 | 6.08, 0.06 | 20.1 13.6 17.9 | 36.5 |
| 236 | 6.98, 0.11 | 4.75, 0.04 | 6.14, 0.07 | 20.3 13.8 18.1 | 42.3 |
| 240 | 7.09, 0.14 | 4.79, 0.04 | 6.22, 0.08 | 20.6 13.9 18.3 | 51.4 |
| 244 | 7.24, 0.19 | 4.84, 0.05 | 6.30, 0.09 | 21.0 14.1 18.5 | 66.9 |
| 248 | 7.43, 0.29 | 4.90, 0.08 | 6.39, 0.12 | 21.5 14.3 18.8 | 96.4 |
| 252 | 7.70, 0.54 | 4.97, 0.12 | 6.51, 0.16 | 22.2 14.5 19.1 | 164 |
| 256 | 7.91, 1.25 | 5.03, 0.26 | 6.64, 0.27 | 23.0 14.7 19.5 | 356 |
| 260 | 6.78, 2.02 | 4.86, 0.40 | 6.67, 0.43 | 21.1 14.2 19.6 | 606 |
| 264 | 6.25, 1.16 | 4.79, 0.25 | 6.77, 0.56 | 18.9 13.9 19.9 | 437 |
| 268 | 6.26, 0.92 | 4.83, 0.21 | 6.57, 0.85 | 18.7 14.1 19.5 | 445 |
| 272 | 6.28, 0.53 | 4.89, 0.15 | 6.45, 0.57 | 18.6 14.2 19.0 | 287 |
| 276 | 6.54, 0.33 | 4.99, 0.15 | 6.74, 0.49 | 19.2 14.6 19.8 | 223 |
| 280 | 6.77, 0.30 | 5.10, 0.20 | 7.08, 0.70 | 19.8 14.9 20.7 | 273 |
| 284 | 6.96, 0.35 | 5.14, 0.35 | 7.16, 1.30 | 20.3 15.1 21.3 | 457 |
| 288 | 7.07, 0.35 | 5.05, 0.34 | 6.74, 1.34 | 20.6 14.8 20.3 | 482 |
| 292 | 7.30, 0.37 | 5.17, 0.31 | 7.10, 1.44 | 21.2 15.2 21.2 | 495 |
| 296 | 7.55, 0.50 | 5.26, 0.44 | 6.94, 2.55 | 21.8 15.5 22.1 | 820 |
| 300 | 7.80, 0.66 | 5.21, 0.44 | 5.42, 2.29 | 22.5 15.4 18.3 | 876 |
| 304 | 8.22, 1.03 | 5.38, 0.41 | 5.58, 1.37 | 23.5 15.9 17.3 | 706 |
| 308 | 8.38, 2.04 | 5.61, 0.58 | 6.00, 1.41 | 24.5 16.6 18.4 | 976 |
| 312 | 7.20, 2.52 | 5.72, 0.77 | 5.74, 1.46 | 22.6 17.1 17.8 | 1210 |
| 316 | 7.23, 1.84 | 6.06, 1.03 | 5.99, 1.05 | 21.9 18.2 18.1 | 1006 |
| 320 | 7.96, 2.24 | 6.41, 1.93 | 6.59, 1.09 | 23.9 20.1 19.7 | 1314 |
| 324 | 8.04, 3.63 | 5.63, 3.20 | 7.27, 1.68 | 25.7 20.6 21.8 | 2152 |
| 328 | 6.67, 5.66 | 4.32, 3.79 | 7.40, 3.12 | 27.4 20.1 23.8 | 3332 |
| 332 | 3.07, 4.69 | 2.35, 2.90 | 6.42, 4.11 | 22.6 15.1 23.9 | 3799 |
| 336 | 2.84, 2.20 | 2.31, 1.36 | 4.79, 5.41 | 12.3 7.6 25.3 | 3022 |
| 340 | 3.48, 1.13 | 2.75, 0.70 | 2.08, 3.78 | 10.4 6.9 19.5 | 2230 |
| 344 | 4.01, 0.66 | 3.09, 0.42 | 2.25, 1.76 | 11.5 7.8 9.4 | 1203 |
| 348 | 4.39, 0.43 | 3.33, 0.27 | 2.87, 0.94 | 12.7 8.6 7.9 | 657 |
| 352 | 4.67, 0.31 | 3.51, 0.19 | 3.35, 0.57 | 13.5 9.3 9.0 | 410 |
| 356 | 4.87, 0.23 | 3.64, 0.15 | 3.69, 0.39 | 14.2 9.8 10.1 | 283 |
| 360 | 5.04, 0.18 | 3.75, 0.11 | 3.94, 0.28 | 14.7 10.2 11.0 | 209 |
| 364 | 5.17, 0.14 | 3.83, 0.09 | 4.13, 0.21 | 15.1 10.5 11.6 | 162 |
| 368 | 5.27, 0.12 | 3.90, 0.07 | 4.28, 0.17 | 15.5 10.7 12.2 | 130 |
| 372 | 5.36, 0.10 | 3.96, 0.06 | 4.40, 0.13 | 15.7 10.9 12.6 | 107 |
| 376 | 5.44, 0.08 | 4.00, 0.05 | 4.50, 0.11 | 16.0 11.1 12.9 | 89.8 |
| 380 | 5.50, 0.07 | 4.04, 0.04 | 4.59, 0.09 | 16.2 11.3 13.2 | 76.8 |
| 384 | 5.56, 0.06 | 4.08, 0.04 | 4.66, 0.08 | 16.3 11.4 13.5 | 66.6 |
| 388 | 5.61, 0.05 | 4.11, 0.03 | 4.72, 0.07 | 16.5 11.5 13.7 | 58.4 |
| 392 | 5.65, 0.05 | 4.14, 0.03 | 4.78, 0.06 | 16.6 11.6 13.9 | 51.7 |
| 396 | 5.69, 0.04 | 4.16, 0.03 | 4.83, 0.05 | 16.7 11.7 14.0 | 46.3 |

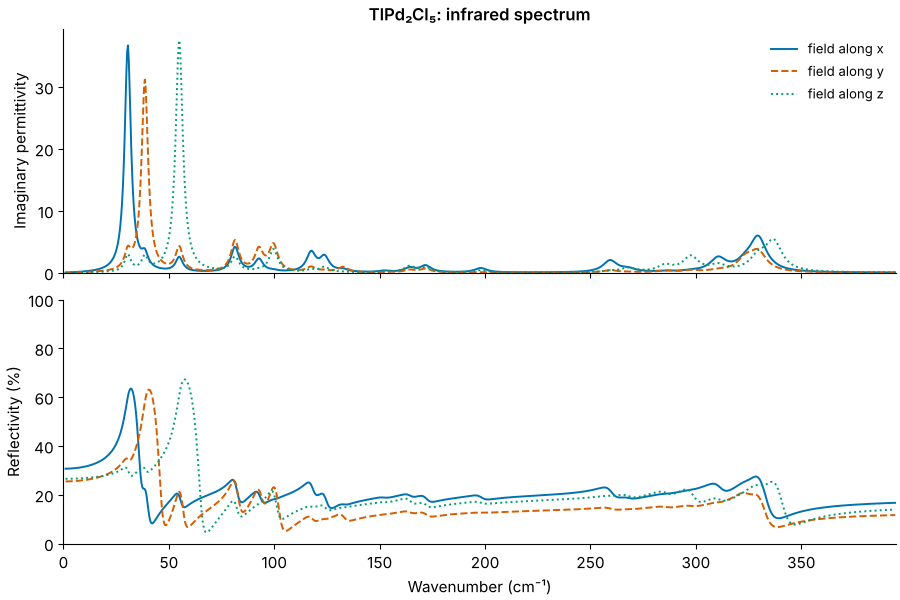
The imaginary permittivity (top) and the reflectivity at normal incidence (bottom) of polymorph S1 of TlPd2Cl5, for light polarised along each Cartesian axis. Each line has an assumed width of 3 cm⁻¹ plus 2% of its frequency.

Without damping, the widest bands of negative permittivity are 31–36 cm⁻¹ along x; 39–46 cm⁻¹ along y; 55–65 cm⁻¹ along z.

## Error bars

The whole strength is 491 ± 1 km/mol per formula unit. Worked out again, it changes by 0.9 with the Born charges raised by the program's estimate of their error. With the field's response in HSE06 instead it is 554 km/mol per formula unit, which the error bar leaves out.

The error bars are numerical, and rounded up. They leave out the functional's own error, which is usually the larger, and all effects of temperature.

## Limits

Widths are assumed. Overtones, combinations, free carriers and the shifts that a powder's grains cause are left out.
